# Thermal expansion and heat capacity: CsNa5O3, polymorph S1

The nominal charges in CsNa5O3 are Cs +1, Na +1 and O -2.

The phonons here are calculated in the learned interatomic potential that was used for the structure search.

A harmonic crystal doesn't expand. A real one does because its frequencies change with strain, so that straining it can lower the phonons' free energy at the cost of some elastic energy. Two routes are taken. The first expands to first order about the static structure, which gives every direction. The second finds the least of the free energy over several volumes, which also gives the bulk modulus against temperature, but it keeps the static shape of the cell at each volume. Neither includes the change of frequency that the phonons' own amplitudes bring.

## Polymorph S1

The structure (P4/nmm, 18 atoms) was taken from DFT and relaxed again in the learned potential, since phonons need a structure at rest in the forces that are used. Its volume went from 15.851 to 16.059 Å³ per atom, a change of 1.3%, and the furthest that an atom moved within the cell was 0.014 Å. The conventional cell is then a = 3.890, b = 3.890 and c = 19.102 Å, with α = 90.0°, β = 90.0° and γ = 90.0°.

The force constants come from moving each of the 18 atoms of the primitive cell by ±0.02 Å along three axes, in a supercell of 2052 atoms. On a mesh of 16×16×4 wave vectors, which avoids Γ, the frequencies reach 13.82 THz and average 6.70 THz. The lowest is 0.29 THz, so none is imaginary.

The mesh's modes are spread as follows, per atom of the crystal. Each mode is divided among the elements by their shares of its kinetic energy.

| Frequency (THz) | All | O | Na | Cs |
| --- | --- | --- | --- | --- |
| 0.00 to 0.46 | 0.0009 | 0.0001 | 0.0003 | 0.0004 |
| 0.46 to 0.92 | 0.0230 | 0.0008 | 0.0020 | 0.0202 |
| 0.92 to 1.38 | 0.0664 | 0.0018 | 0.0045 | 0.0602 |
| 1.38 to 1.84 | 0.0915 | 0.0028 | 0.0078 | 0.0809 |
| 1.84 to 2.30 | 0.1056 | 0.0048 | 0.0137 | 0.0871 |
| 2.30 to 2.77 | 0.0902 | 0.0062 | 0.0181 | 0.0658 |
| 2.77 to 3.23 | 0.0383 | 0.0080 | 0.0274 | 0.0028 |
| 3.23 to 3.69 | 0.0894 | 0.0115 | 0.0755 | 0.0024 |
| 3.69 to 4.15 | 0.1815 | 0.0151 | 0.1636 | 0.0028 |
| 4.15 to 4.61 | 0.1255 | 0.0183 | 0.1048 | 0.0025 |
| 4.61 to 5.07 | 0.1254 | 0.0141 | 0.1096 | 0.0017 |
| 5.07 to 5.53 | 0.0970 | 0.0152 | 0.0801 | 0.0017 |
| 5.53 to 5.99 | 0.1216 | 0.0217 | 0.0984 | 0.0015 |
| 5.99 to 6.45 | 0.1141 | 0.0210 | 0.0924 | 0.0007 |
| 6.45 to 6.91 | 0.1633 | 0.0448 | 0.1181 | 0.0004 |
| 6.91 to 7.37 | 0.1570 | 0.0371 | 0.1194 | 0.0004 |
| 7.37 to 7.83 | 0.2330 | 0.0628 | 0.1697 | 0.0004 |
| 7.83 to 8.30 | 0.2117 | 0.0624 | 0.1489 | 0.0003 |
| 8.30 to 8.76 | 0.1616 | 0.0610 | 0.1003 | 0.0002 |
| 8.76 to 9.22 | 0.3050 | 0.1977 | 0.1071 | 0.0002 |
| 9.22 to 9.68 | 0.1353 | 0.0919 | 0.0433 | 0.0001 |
| 9.68 to 10.14 | 0.0461 | 0.0384 | 0.0077 | 0.0001 |
| 10.14 to 10.60 | 0.0547 | 0.0466 | 0.0080 | 0.0001 |
| 10.60 to 11.06 | 0.0550 | 0.0483 | 0.0067 | 0.0001 |
| 11.06 to 11.52 | 0.0487 | 0.0418 | 0.0069 | 0.0001 |
| 11.52 to 11.98 | 0.0544 | 0.0454 | 0.0089 | 0.0001 |
| 11.98 to 12.44 | 0.0521 | 0.0411 | 0.0109 | 0.0000 |
| 12.44 to 12.90 | 0.0255 | 0.0195 | 0.0060 | 0.0000 |
| 12.90 to 13.37 | 0.0188 | 0.0141 | 0.0047 | 0.0000 |
| 13.37 to 13.83 | 0.0074 | 0.0055 | 0.0018 | 0.0000 |

### Heat capacity and entropy

With x = hν/kT, a mode adds k·x²eˣ/(eˣ − 1)² to the heat capacity, k[x/(eˣ − 1) − ln(1 − e⁻ˣ)] to the entropy, and hν/2 + kT ln(1 − e⁻ˣ) to the free energy. These are averaged over the mesh, and given per atom. The mean square frequency is 53.34 THz², which corresponds to a Debye temperature of (h/k)·√(5⟨ν²⟩/3) = 453 K.

| T (K) | Free energy (meV) | Energy (meV) | Entropy (k) | Cv (k) | Cv (J/(g K)) |
| --- | --- | --- | --- | --- | --- |
| 0 | 41.56 | 41.56 | 0.0000 | 0.0000 | 0.0000 |
| 30 | 41.47 | 41.77 | 0.1161 | 0.2436 | 0.0616 |
| 40 | 41.33 | 42.04 | 0.2059 | 0.3915 | 0.0990 |
| 50 | 41.11 | 42.45 | 0.3108 | 0.5577 | 0.1411 |
| 75 | 40.12 | 44.14 | 0.6225 | 1.0142 | 0.2565 |
| 100 | 38.40 | 46.80 | 0.9744 | 1.4407 | 0.3644 |
| 125 | 35.91 | 50.29 | 1.3343 | 1.7832 | 0.4510 |
| 150 | 32.66 | 54.42 | 1.6835 | 2.0423 | 0.5166 |
| 200 | 24.00 | 64.02 | 2.3219 | 2.3798 | 0.6019 |
| 250 | 12.77 | 74.73 | 2.8757 | 2.5734 | 0.6509 |
| 300 | −0.68 | 86.09 | 3.3561 | 2.6913 | 0.6807 |
| 350 | −16.06 | 97.86 | 3.7771 | 2.7673 | 0.6999 |
| 400 | −33.15 | 109.90 | 4.1502 | 2.8188 | 0.7130 |
| 450 | −51.77 | 122.13 | 4.4844 | 2.8551 | 0.7221 |
| 500 | −71.75 | 134.49 | 4.7866 | 2.8816 | 0.7289 |
| 600 | −115.34 | 159.49 | 5.3154 | 2.9169 | 0.7378 |
| 700 | −163.14 | 184.72 | 5.7668 | 2.9385 | 0.7432 |
| 800 | −214.57 | 210.11 | 6.1602 | 2.9527 | 0.7468 |
| 900 | −269.18 | 235.60 | 6.5086 | 2.9625 | 0.7493 |
| 1000 | −326.64 | 261.16 | 6.8211 | 2.9696 | 0.7511 |

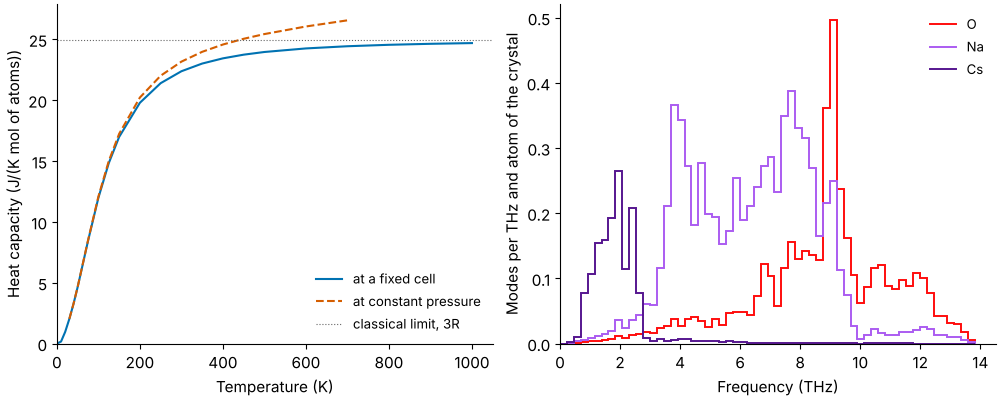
The lattice's heat capacity in S1 (left), and the density of the phonons from which it comes, divided among the elements by their shares of each mode's kinetic energy (right). The curve at constant pressure ends before the strain from warming passes 1.7% in the mean or 3% in one direction.

### Stiffness

The cell was strained by ±0.6% in each of the six Voigt directions, with shears as engineering strains, and its atoms were relaxed each time. x, y and z are the Cartesian axes in which the conventional cell's unit vectors are a = (1.000, 0.000, 0.000), b = (0.000, 1.000, 0.000), c = (0.000, 0.000, 1.000). Stresses are in GPa, and positive in tension.

| Strain | xx | yy | zz | yz | xz | xy | Energy (meV/atom) | Largest shift (Å) |
| --- | --- | --- | --- | --- | --- | --- | --- | --- |
| +xx | 0.521 | 0.151 | 0.126 | 0.000 | 0.000 | 0.000 | 0.158 | 0.003 |
| −xx | −0.545 | −0.156 | −0.130 | 0.000 | 0.000 | 0.000 | 0.163 | 0.004 |
| +yy | 0.151 | 0.521 | 0.127 | 0.000 | 0.000 | 0.000 | 0.158 | 0.003 |
| −yy | −0.156 | −0.545 | −0.130 | 0.000 | 0.000 | 0.000 | 0.163 | 0.004 |
| +zz | 0.122 | 0.122 | 0.313 | 0.000 | 0.000 | 0.000 | 0.096 | 0.022 |
| −zz | −0.136 | −0.136 | −0.363 | 0.000 | 0.000 | 0.000 | 0.106 | 0.019 |
| +yz | −0.001 | −0.002 | −0.003 | 0.118 | 0.000 | 0.000 | 0.036 | 0.019 |
| −yz | −0.001 | −0.002 | −0.003 | −0.118 | 0.000 | 0.000 | 0.035 | 0.019 |
| +xz | −0.002 | −0.001 | −0.003 | 0.000 | 0.118 | 0.000 | 0.036 | 0.019 |
| −xz | −0.002 | −0.001 | −0.003 | 0.000 | −0.118 | 0.000 | 0.035 | 0.019 |
| +xy | 0.000 | 0.000 | −0.001 | 0.000 | 0.000 | 0.202 | 0.061 | 0.000 |
| −xy | 0.000 | 0.000 | −0.001 | 0.000 | 0.000 | −0.202 | 0.061 | 0.000 |

Each column of the stiffness is the difference between two such stresses over 0.012. So C₁₁ = (0.521 − (−0.545))/0.012 = 88.9 GPa. Making the matrix symmetric and giving it the relaxed structure's symmetry changes no entry by more than 0.1 GPa.

| C (GPa) | xx | yy | zz | yz | xz | xy |
| --- | --- | --- | --- | --- | --- | --- |
| xx | 88.9 | 25.6 | 21.4 | 0.0 | 0.0 | 0.0 |
| yy | 25.6 | 88.9 | 21.4 | 0.0 | 0.0 | 0.0 |
| zz | 21.4 | 21.4 | 56.3 | 0.0 | 0.0 | 0.0 |
| yz | 0.0 | 0.0 | 0.0 | 19.7 | 0.0 | 0.0 |
| xz | 0.0 | 0.0 | 0.0 | 0.0 | 19.7 | 0.0 |
| xy | 0.0 | 0.0 | 0.0 | 0.0 | 0.0 | 33.6 |

Its least eigenvalue is 19.7 GPa, so it resists every strain. Its inverse is the compliance S, and one over the sum of S's upper left nine entries is the static bulk modulus under even pressure, 39.1 GPa.

### Grüneisen parameters

The force constants were calculated again in each of the twelve strained cells. A mode with eigenvector e and angular frequency ω then has γᵢ = −⟨e|∂D/∂εᵢ|e⟩/(2ω²) = −∂ln ω/∂εᵢ, where D is the dynamical matrix, and its volume parameter is the mean of γ along x, y and z. The optical modes at Γ are these. Each tensor is given the relaxed structure's symmetry, since a supercell can have less. Modes within 0.005 THz share their mean. No separate long-range electric term is added to the phonons, so the splitting of longitudinal from transverse optical modes is missing at Γ and rough near it.

| Mode | THz | Mostly | γ xx | γ yy | γ zz | γ volume |
| --- | --- | --- | --- | --- | --- | --- |
| 4 | 1.09 | Cs 53% | 3.98 | 3.98 | 4.97 | 4.31 |
| 5 | 1.10 | Cs 53% | 4.06 | 4.06 | 4.82 | 4.31 |
| 6 | 1.18 | Cs 68% | 2.60 | 2.60 | 8.27 | 4.49 |
| 7 | 1.18 | Cs 68% | 2.60 | 2.60 | 8.27 | 4.49 |
| 8 | 1.69 | Na 48% | 3.67 | 3.67 | 4.82 | 4.05 |
| 9 | 1.69 | Na 48% | 3.67 | 3.67 | 4.82 | 4.05 |
| 10 | 1.80 | Cs 71% | 3.10 | 3.10 | 5.80 | 4.00 |
| 11 | 2.42 | Na 73% | 2.65 | 2.65 | 1.83 | 2.37 |
| 12 | 2.43 | Na 74% | 2.65 | 2.65 | 1.93 | 2.41 |
| 13 | 2.51 | Cs 48% | 0.65 | 0.65 | 0.67 | 0.66 |
| 14 | 3.22 | Na 85% | 2.39 | 2.39 | 1.03 | 1.93 |
| 15 | 3.22 | Na 85% | 2.39 | 2.39 | 1.03 | 1.93 |
| 16 | 3.71 | Na 100% | 2.17 | 2.17 | 2.06 | 2.13 |
| 17 | 3.76 | Na 95% | 2.82 | 2.82 | 1.02 | 2.22 |
| 18 | 3.76 | Na 95% | 2.82 | 2.82 | 1.02 | 2.22 |
| 19 | 4.10 | Na 55% | 1.58 | 1.58 | 1.48 | 1.55 |
| 20 | 4.64 | Na 100% | 1.29 | 1.29 | 1.68 | 1.42 |
| 21 | 5.53 | Na 61% | 1.36 | 1.36 | 0.63 | 1.12 |
| 22 | 5.71 | Na 100% | 0.75 | 0.75 | 1.49 | 1.00 |
| 23 | 6.61 | Na 100% | 0.50 | 0.50 | 1.39 | 0.80 |
| 24 | 6.95 | O 63% | 1.13 | 1.13 | 1.06 | 1.11 |
| 25 | 6.95 | O 63% | 1.14 | 1.14 | 1.06 | 1.11 |
| 26 | 6.95 | O 63% | 1.14 | 1.14 | 1.06 | 1.11 |
| 27 | 6.96 | O 63% | 1.10 | 1.10 | 1.04 | 1.08 |
| 28 | 7.18 | Na 100% | 0.45 | 0.45 | 1.34 | 0.75 |
| 29 | 7.36 | Na 64% | 1.07 | 1.07 | 0.52 | 0.89 |
| 30 | 7.44 | Na 98% | 1.47 | 1.47 | 0.22 | 1.05 |
| 31 | 7.44 | Na 98% | 1.47 | 1.47 | 0.22 | 1.05 |
| 32 | 7.66 | Na 93% | 1.13 | 1.13 | 0.27 | 0.84 |
| 33 | 7.66 | Na 93% | 1.13 | 1.13 | 0.27 | 0.84 |
| 34 | 7.86 | Na 82% | 0.55 | 0.55 | 0.26 | 0.45 |
| 35 | 7.86 | Na 82% | 0.55 | 0.55 | 0.26 | 0.45 |
| 36 | 8.21 | Na 75% | 1.30 | 1.30 | 0.67 | 1.09 |
| 37 | 8.21 | Na 75% | 1.30 | 1.30 | 0.67 | 1.09 |
| 38 | 8.22 | Na 75% | 1.30 | 1.30 | 0.67 | 1.09 |
| 39 | 8.22 | Na 75% | 1.30 | 1.30 | 0.67 | 1.09 |
| 40 | 8.47 | O 53% | 1.21 | 1.21 | −0.20 | 0.74 |
| 41 | 8.93 | O 76% | 2.04 | 2.04 | 1.04 | 1.71 |
| 42 | 8.93 | O 76% | 2.04 | 2.04 | 1.04 | 1.71 |
| 43 | 9.01 | O 76% | 2.06 | 2.06 | 1.16 | 1.76 |
| 44 | 9.02 | O 76% | 2.06 | 2.06 | 1.16 | 1.76 |
| 45 | 9.22 | O 72% | 1.97 | 1.97 | 1.15 | 1.69 |
| 46 | 9.22 | O 72% | 1.97 | 1.97 | 1.15 | 1.69 |
| 47 | 9.24 | O 72% | 1.98 | 1.98 | 1.19 | 1.72 |
| 48 | 9.24 | O 72% | 1.98 | 1.98 | 1.19 | 1.72 |
| 49 | 9.68 | Na 63% | 1.40 | 1.40 | −0.01 | 0.93 |
| 50 | 10.69 | O 94% | 1.33 | 1.33 | 0.28 | 0.98 |
| 51 | 11.59 | O 72% | 1.24 | 1.24 | 0.33 | 0.93 |
| 52 | 12.28 | O 70% | 1.13 | 1.13 | 0.31 | 0.86 |
| 53 | 13.13 | O 72% | 1.00 | 1.00 | 0.30 | 0.77 |
| 54 | 13.54 | O 73% | 1.12 | 1.12 | 0.41 | 0.88 |

Over the whole mesh, with the branches numbered by frequency at each wave vector:

| Branch | Range (THz) | Mean γ | Its standard deviation | Heat capacity at 300 K (k) | Mostly |
| --- | --- | --- | --- | --- | --- |
| 1 | 0.29 to 1.79 | 4.44 | 1.80 | 0.997 | Cs 95% |
| 2 | 0.34 to 1.80 | 4.10 | 1.95 | 0.996 | Cs 94% |
| 3 | 0.57 to 2.18 | 2.03 | 0.96 | 0.993 | Cs 90% |
| 4 | 0.89 to 2.20 | 2.26 | 1.05 | 0.993 | Cs 93% |
| 5 | 0.94 to 2.57 | 2.77 | 0.39 | 0.990 | Cs 90% |
| 6 | 1.27 to 2.63 | 2.87 | 0.42 | 0.988 | Cs 87% |
| 7 | 1.31 to 3.98 | 1.83 | 0.72 | 0.978 | Na 77% |
| 8 | 1.47 to 4.07 | 1.70 | 0.59 | 0.976 | Na 83% |
| 9 | 1.68 to 4.44 | 1.45 | 0.61 | 0.973 | Na 76% |
| 10 | 1.80 to 4.58 | 1.48 | 0.50 | 0.971 | Na 80% |
| 11 | 2.45 to 4.65 | 1.47 | 0.52 | 0.969 | Na 83% |
| 12 | 2.53 to 4.67 | 1.49 | 0.51 | 0.967 | Na 86% |
| 13 | 2.61 to 4.97 | 1.46 | 0.54 | 0.965 | Na 86% |
| 14 | 3.23 to 5.00 | 1.29 | 0.58 | 0.961 | Na 85% |
| 15 | 3.30 to 5.21 | 1.29 | 0.44 | 0.956 | Na 88% |
| 16 | 3.67 to 5.38 | 1.27 | 0.47 | 0.953 | Na 83% |
| 17 | 3.76 to 5.76 | 1.18 | 0.38 | 0.949 | Na 83% |
| 18 | 3.83 to 5.96 | 1.24 | 0.35 | 0.944 | Na 85% |
| 19 | 4.04 to 6.03 | 1.18 | 0.24 | 0.940 | Na 85% |
| 20 | 4.64 to 6.11 | 1.17 | 0.21 | 0.937 | Na 89% |
| 21 | 5.52 to 6.34 | 1.01 | 0.25 | 0.929 | Na 75% |
| 22 | 5.71 to 6.36 | 0.93 | 0.23 | 0.925 | Na 84% |
| 23 | 6.17 to 6.94 | 0.93 | 0.22 | 0.915 | Na 74% |
| 24 | 6.33 to 7.07 | 0.91 | 0.18 | 0.912 | Na 59% |
| 25 | 6.39 to 7.13 | 0.90 | 0.23 | 0.907 | Na 74% |
| 26 | 6.54 to 7.20 | 0.91 | 0.25 | 0.905 | Na 72% |
| 27 | 6.56 to 7.65 | 0.93 | 0.21 | 0.900 | Na 79% |
| 28 | 6.76 to 7.79 | 1.00 | 0.28 | 0.897 | Na 73% |
| 29 | 6.83 to 8.08 | 0.93 | 0.26 | 0.893 | Na 80% |
| 30 | 7.08 to 8.10 | 0.99 | 0.23 | 0.888 | Na 79% |
| 31 | 7.22 to 8.31 | 1.00 | 0.22 | 0.885 | Na 77% |
| 32 | 7.26 to 8.33 | 1.09 | 0.21 | 0.882 | Na 72% |
| 33 | 7.36 to 8.35 | 1.15 | 0.22 | 0.880 | Na 66% |
| 34 | 7.41 to 8.45 | 1.13 | 0.22 | 0.878 | Na 67% |
| 35 | 7.65 to 8.60 | 1.10 | 0.22 | 0.874 | Na 76% |
| 36 | 7.77 to 8.67 | 1.11 | 0.18 | 0.870 | Na 73% |
| 37 | 7.84 to 8.92 | 1.11 | 0.19 | 0.866 | Na 70% |
| 38 | 7.87 to 8.95 | 1.18 | 0.24 | 0.862 | Na 68% |
| 39 | 8.23 to 9.10 | 1.29 | 0.20 | 0.858 | Na 60% |
| 40 | 8.38 to 9.13 | 1.26 | 0.22 | 0.854 | Na 57% |
| 41 | 8.70 to 9.24 | 1.62 | 0.26 | 0.848 | O 62% |
| 42 | 8.76 to 9.25 | 1.68 | 0.17 | 0.846 | O 66% |
| 43 | 8.82 to 9.33 | 1.68 | 0.16 | 0.843 | O 67% |
| 44 | 8.95 to 9.39 | 1.64 | 0.17 | 0.841 | O 66% |
| 45 | 9.04 to 9.50 | 1.59 | 0.20 | 0.839 | O 66% |
| 46 | 9.05 to 9.58 | 1.50 | 0.22 | 0.836 | O 64% |
| 47 | 9.15 to 9.75 | 1.34 | 0.17 | 0.829 | O 75% |
| 48 | 9.29 to 10.00 | 1.23 | 0.15 | 0.822 | O 77% |
| 49 | 9.66 to 10.88 | 0.96 | 0.10 | 0.801 | O 86% |
| 50 | 10.09 to 11.43 | 0.97 | 0.08 | 0.788 | O 86% |
| 51 | 10.54 to 12.28 | 0.89 | 0.07 | 0.766 | O 86% |
| 52 | 10.77 to 12.85 | 0.86 | 0.06 | 0.751 | O 84% |
| 53 | 11.06 to 13.28 | 0.87 | 0.06 | 0.735 | O 81% |
| 54 | 11.19 to 13.82 | 0.88 | 0.05 | 0.720 | O 77% |

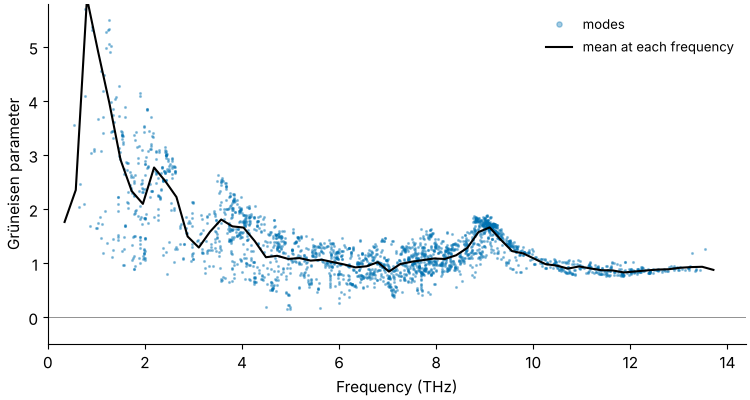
The volume Grüneisen parameters of 2,500 modes of S1 picked at random from the mesh, of which 20 lie outside the plot. A positive one softens as the crystal swells. Modes with a negative one hold 0.0% of the heat capacity at 300 K.

### Expansion to first order

Warming at a fixed cell builds up a thermal pressure, positive in compression, whose slope with temperature is Σ c·γᵢ/V over the modes, where c is a mode's heat capacity. Letting the cell yield turns that into α = S·Σ c·γ/V. At 300 K, Cv = 2.6913 k per atom and V = 16.059 Å³ per atom, so Cv/V = 2.3138 MPa/K.

| Direction | γ, weighted by heat capacity | Thermal pressure's slope (MPa/K) | α (10⁻⁶/K) |
| --- | --- | --- | --- |
| xx | 1.613 | 3.731 | 28.02 |
| yy | 1.613 | 3.731 | 28.02 |
| zz | 1.116 | 2.582 | 24.53 |
| yz | 0.000 | 0.000 | 0.00 |
| xz | 0.000 | 0.000 | 0.00 |
| xy | 0.000 | 0.000 | 0.00 |

The first three add up to a volume coefficient of 80.6×10⁻⁶/K, and the shears are engineering strains. The tensor's principal values are 24.5, 28.0, 28.0×10⁻⁶/K. Zero-point motion alone swells the static cell by 1.18% in volume. The heat capacity at constant pressure adds T·V·α·C·α, which is 0.0950 k per atom at 300 K.

| T (K) | γ = αBV/Cv | α along a (10⁻⁶/K) | along b | along c | α volume | Volume over the static one (%) | Cp (J/(K mol of atoms)) |
| --- | --- | --- | --- | --- | --- | --- | --- |
| 30 | 2.988 | 3.30 | 3.30 | 9.41 | 16.01 | 1.200 | 2.029 |
| 40 | 2.553 | 5.09 | 5.09 | 11.80 | 21.98 | 1.219 | 3.262 |
| 50 | 2.240 | 6.94 | 6.94 | 13.60 | 27.47 | 1.244 | 4.651 |
| 75 | 1.797 | 11.63 | 11.63 | 16.82 | 40.08 | 1.328 | 8.479 |
| 100 | 1.603 | 15.85 | 15.85 | 19.07 | 50.77 | 1.443 | 12.079 |
| 125 | 1.507 | 19.21 | 19.21 | 20.67 | 59.09 | 1.580 | 14.999 |
| 150 | 1.454 | 21.74 | 21.74 | 21.82 | 65.29 | 1.736 | 17.235 |
| 200 | 1.400 | 25.01 | 25.01 | 23.25 | 73.27 | 2.085 | 20.219 |
| 250 | 1.375 | 26.88 | 26.88 | 24.05 | 77.81 | 2.463 | 22.009 |
| 300 | 1.361 | 28.02 | 28.02 | 24.53 | 80.56 | 2.860 | 23.167 |
| 350 | 1.353 | 28.75 | 28.75 | 24.83 | 82.32 | 3.267 | 23.973 |
| 400 | 1.347 | 29.24 | 29.24 | 25.04 | 83.52 | 3.682 | 24.573 |
| 450 | 1.344 | 29.59 | 29.59 | 25.19 | 84.36 | 4.102 | 25.044 |
| 500 | 1.341 | 29.84 | 29.84 | 25.29 | 84.97 | 4.525 | 25.432 |
| 600 | 1.337 | 30.18 | 30.18 | 25.43 | 85.79 | 5.379 | 26.055 |
| 700 | 1.335 | 30.39 | 30.39 | 25.52 | 86.29 | 6.240 | 26.561 |

Under 30 K the mesh is too coarse for the few modes that count. By 800 K the strain from warming has passed 1.7% in the mean or 3% in one direction, and a theory of first order gives no value.

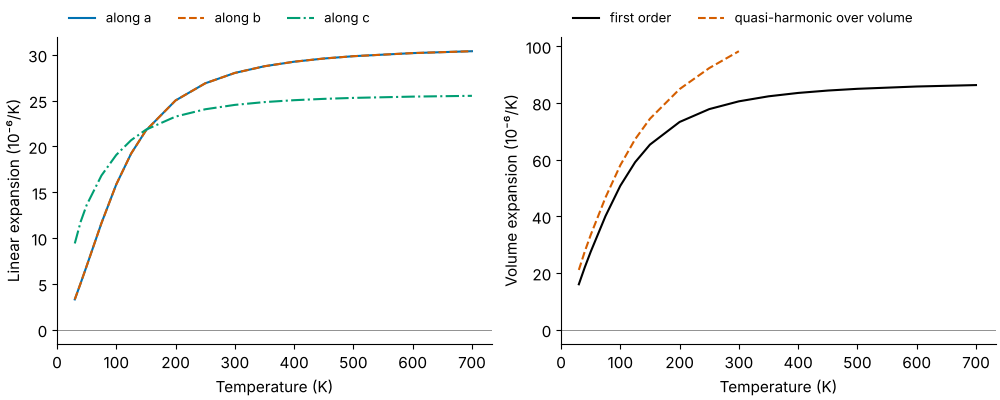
The coefficients of thermal expansion of S1, along the conventional cell's axes to first order (left) and of its volume (right). The first-order curves end before the strain from warming passes 1.7% in the mean or 3% in one direction. The quasi-harmonic curve ends where its least free energy leaves the volumes in the fit, or at 1,000 K.

### The quasi-harmonic approximation over volume

At each of these volumes the cell's shape and the atoms were relaxed in the static potential, and the phonons were calculated again. Energies are in meV per atom, the static one being measured from the static minimum.

| Change (%) | Volume (Å³/atom) | Static energy | Static pressure (GPa) | Lowest mode (THz) | Mean (THz) | Phonons' free energy at 0 K | 300 K | 600 K | 900 K | In the fit |
| --- | --- | --- | --- | --- | --- | --- | --- | --- | --- | --- |
| −3.5 | 15.497 | 2.59 | 1.537 | 0.32 | 6.965 | 43.21 | 3.16 | −108.15 | −258.53 | yes |
| −2.0 | 15.738 | 0.82 | 0.828 | 0.30 | 6.847 | 42.47 | 1.49 | −111.29 | −263.17 | yes |
| −1.0 | 15.899 | 0.20 | 0.414 | 0.30 | 6.777 | 42.04 | 0.46 | −113.21 | −266.03 | yes |
| 0.0 | 16.059 | 0.00 | 0.000 | 0.28 | 6.699 | 41.56 | −0.68 | −115.35 | −269.18 | yes |
| 1.0 | 16.220 | 0.19 | −0.367 | 0.28 | 6.625 | 41.10 | −1.84 | −117.55 | −272.45 | yes |
| 2.0 | 16.380 | 0.72 | −0.692 | 0.27 | 6.559 | 40.69 | −2.91 | −119.56 | −275.44 | yes |
| 3.5 | 16.621 | 2.07 | −1.060 | 0.22 | 6.482 | 40.21 | −4.33 | −122.28 | −279.47 | yes |
| 5.0 | 16.862 | 3.77 | −1.126 | 0.36i | 6.470 | 40.13 | −5.00 | −123.58 | −281.41 | no |
| 7.0 | 17.183 | 5.81 | −0.906 | 0.36i | 6.518 | 40.44 | −3.88 | −121.15 | −277.53 | no |
| 9.5 | 17.585 | 7.21 | −0.314 | 0.29i | 6.649 | 41.25 | −2.25 | −118.25 | −273.36 | no |

Modes that are imaginary or under 0.1 THz are left out of the sums, and take their entropy with them. So the fit uses the longest run of volumes round the static one in which a real lowest mode keeps a third of its frequency, the share that is left out changes by under 0.05%, the cell relaxed, and the results lie on smooth curves.

The static energy is fitted by a third-order Birch–Murnaghan curve, which gives the calculated pressures within 0.06 GPa, and the phonons' free energy by a parabola, which misses it at 300 K by at most 0.078 meV per atom. Their sum F is least at the equilibrium volume. There B = V·∂²F/∂V², α = (∂s/∂V)/B with s the entropy, and Cp = Cv + T·V·B·α².

| T (K) | Volume (Å³/atom) | B (GPa) | α volume (10⁻⁶/K) | The same to first order | Cp (J/(K mol of atoms)) |
| --- | --- | --- | --- | --- | --- |
| 0 | 16.2425 | 36.6 | 0.0 | 0.0 | 0.000 |
| 50 | 16.2560 | 36.1 | 33.4 | 27.5 | 4.777 |
| 75 | 16.2723 | 35.6 | 46.6 | 40.1 | 8.656 |
| 100 | 16.2937 | 35.1 | 58.0 | 50.8 | 12.287 |
| 125 | 16.3192 | 34.5 | 67.2 | 59.1 | 15.217 |
| 150 | 16.3482 | 34.0 | 74.4 | 65.3 | 17.452 |
| 200 | 16.4137 | 32.8 | 84.9 | 73.3 | 20.425 |
| 250 | 16.4867 | 31.6 | 92.3 | 77.8 | 22.213 |
| 300 | 16.5654 | 30.4 | 98.2 | 80.6 | 23.383 |

By 350 K the least free energy has left the volumes in the fit, and no value is given.

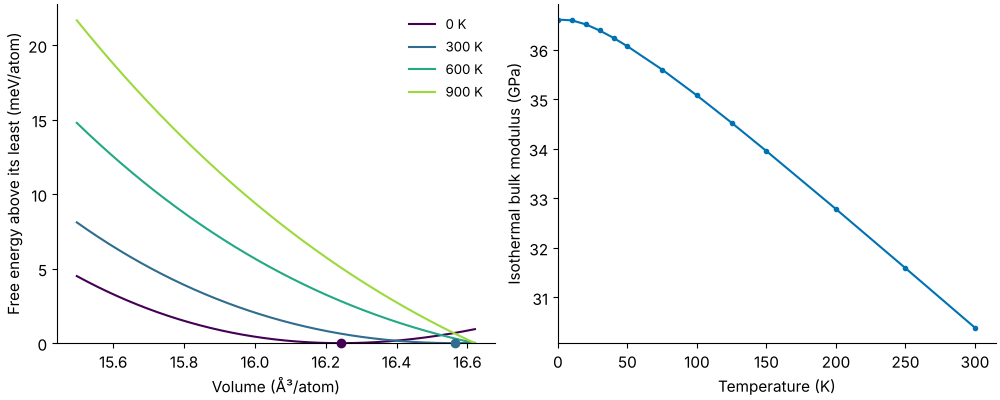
The fitted quasi-harmonic free energy of S1 against volume, each curve measured from its own lowest value, with a dot on each minimum that lies inside the range (left). The bulk modulus is the curvature at the minimum (right).

### Error bars

The first-order calculation was repeated with a supercell of 936 atoms, a mesh of 12×12×2 and strains of ±1.0%. Its lowest mode is 0.43 THz. At 300 K the two runs give the following.

| Run | α along a (10⁻⁶/K) | along b | along c | α volume | γ = αBV/Cv | Static B (GPa) | Cp (J/(K mol of atoms)) | Entropy (J/(K mol of atoms)) |
| --- | --- | --- | --- | --- | --- | --- | --- | --- |
| Main | 28.02 | 28.02 | 24.53 | 80.56 | 1.36 | 39.09 | 23.17 | 27.90 |
| Repeated | 27.39 | 27.39 | 26.65 | 81.43 | 1.34 | 38.11 | 23.16 | 27.91 |

The fit over volume was repeated without an outer volume.

| Fit | B (GPa) | α volume (10⁻⁶/K) |
| --- | --- | --- |
| All volumes | 30.39 | 98.24 |
| Without the smallest | 30.51 | 95.63 |

The potential was tested against r²SCAN+rVV10 in a cell of 18 atoms of S1, at rest and with every atom moved at random by about 0.06 Å along each axis, one way and then the opposite way. The part of the forces that changes sign is harmonic, and the part that keeps its sign is anharmonic.

| Part | DFT's rms force (eV/Å) | The potential's over DFT's, by least squares | Rms miss |
| --- | --- | --- | --- |
| Harmonic | 0.3689 | 1.00 | 4% |
| Anharmonic | 0.0776 | 0.94 | 6% |

Scaling each set of constants to match DFT gives a further row. The expansion goes as the cubic constants over the square of the harmonic ones, γ as their plain ratio, B as the harmonic ones, and the entropy as −1.5R times their logarithm.

| Value | Source | Arithmetic | Change |
| --- | --- | --- | --- |
| Volume expansion, first order (10⁻⁶/K) | supercell, mesh and strain | 81.43 − 80.56 | 0.87 |
| Volume expansion, first order (10⁻⁶/K) | the two theories | 98.24 − 80.56 | 17.68 |
| Volume expansion, first order (10⁻⁶/K) | the overall force ratio to DFT | 80.56 × (1.00²/0.94 − 1) | 5.14 |
| Volume expansion, quasi-harmonic over volume (10⁻⁶/K) | the two theories | 80.56 − 98.24 | −17.68 |
| Volume expansion, quasi-harmonic over volume (10⁻⁶/K) | the fit's range | 95.63 − 98.24 | −2.61 |
| Volume expansion, quasi-harmonic over volume (10⁻⁶/K) | the overall force ratio to DFT | 98.24 × (1.00²/0.94 − 1) | 6.27 |
| Grüneisen parameter, αBV/Cv | supercell, mesh and strain | 1.34 − 1.36 | −0.02 |
| Grüneisen parameter, αBV/Cv | the two theories | 17.68 × 0.0169, which is BV/Cv in 10⁶ K | 0.30 |
| Grüneisen parameter, αBV/Cv | the overall force ratio to DFT | 1.36 × (1.00/0.94 − 1) | 0.09 |
| Cp (J/(K mol of atoms)) | supercell, mesh and strain | 23.16 − 23.17 | −0.01 |
| Cp (J/(K mol of atoms)) | the expansion's bar | 2 × 18.43/80.56 × 0.79, which is Cp − Cv | 0.36 |
| Vibrational entropy (J/(K mol of atoms)) | supercell, mesh and strain | 27.91 − 27.90 | 0.01 |
| Vibrational entropy (J/(K mol of atoms)) | the overall force ratio to DFT | 1.5R × ln 1.00 | 0.00 |
| Static bulk modulus (GPa) | supercell, mesh and strain | 38.11 − 39.09 | −0.98 |
| Static bulk modulus (GPa) | the overall force ratio to DFT | 39.09 × (1/1.00 − 1) | 0.00 |
| Bulk modulus, quasi-harmonic over volume (GPa) | the fit's range | 30.51 − 30.39 | 0.12 |
| Bulk modulus, quasi-harmonic over volume (GPa) | the overall force ratio to DFT | 30.39 × (1/1.00 − 1) | 0.00 |

A value's bar is the root of the sum of the squares of its changes, and at least one in the last place that is printed.

## The polymorph's values

| At 300 K | Value | Error bar | The bar covers |
| --- | --- | --- | --- |
| Volume expansion, first order (10⁻⁶/K) | 80.6 | ±18.4 | supercell, mesh and strain; the two theories; the overall force ratio to DFT |
| Volume expansion, quasi-harmonic over volume (10⁻⁶/K) | 98.2 | ±18.9 | the two theories; the fit's range; the overall force ratio to DFT |
| Grüneisen parameter, αBV/Cv | 1.36 | ±0.31 | supercell, mesh and strain; the two theories; the overall force ratio to DFT |
| Cp (J/(K mol of atoms)) | 23.17 | ±0.36 | supercell, mesh and strain; the expansion's bar |
| Vibrational entropy (J/(K mol of atoms)) | 27.90 | ±0.01 | supercell, mesh and strain; the overall force ratio to DFT |
| Static bulk modulus (GPa) | 39.1 | ±1.0 | supercell, mesh and strain; the overall force ratio to DFT |
| Bulk modulus, quasi-harmonic over volume (GPa) | 30.4 | ±0.1 | the fit's range; the overall force ratio to DFT |
| Cp (J/(g K)) | 0.705 | ±0.011 | supercell, mesh and strain; the expansion's bar |
| Debye temperature of the hot limit, from the mean square frequency (K) | 453 | not calculated | nothing |

The linear expansion of S1 at 300 K, to first order and in 10⁻⁶/K, is:

| Run | Along a | Along b | Along c | Least principal value | Middle | Greatest |
| --- | --- | --- | --- | --- | --- | --- |
| Main | 28.0 | 28.0 | 24.5 | 24.5 | 28.0 | 28.0 |
| Repeated with other settings | 27.4 | 27.4 | 26.6 | 26.6 | 27.4 | 27.4 |

As a test, six supercells were drawn from the harmonic phonons' own distribution of displacements, with zero-point motion. This is the rms force that the harmonic constants miss in them, as a share of the whole, at the first of 100, 300 and 600 K where it passes 40%. The test's supercell is smaller than the phonons', and has harmonic constants of its own. A large share need not shift an element's mean frequency much.

| T (K) | All atoms of S1 | O | Na | Cs |
| --- | --- | --- | --- | --- |
| 600 | 43% | 45% | 41% | 50% |

No bar covers anharmonicity beyond the quasi-harmonic level or the functional's error. The test against DFT enters only as overall ratios of the forces in a fixed cell, and strains nothing, so the potential's error can be far over these bars, most of all in the bulk modulus. The two runs' linear values differ by over half of their range, so the anisotropy isn't resolved. In S1 43% of the rms force at 600 K isn't harmonic, so its values at that temperature and above are rough. No separate long-range electric term is added to the phonons, so the splitting of longitudinal from transverse optical modes is missing at Γ and rough near it. Values above room temperature assume that the phase survives.


Relaxed in the learned potential, S1 has the same structure as S18, with no atom over 0.01 Å from its counterpart. So these values
  are that one structure's, and can't tell those polymorphs apart.

The route over volume fits a parabola to the phonons' free energy and entropy. On the same volumes, other polynomials give:
| T (K) | Fit | Volume expansion (10⁻⁶/K) | Bulk modulus (GPa) |
| --- | --- | --- | --- |
| 300 | Parabola, as above | 98.2 | 30.4 |
| 300 | Cubic | 71.1 | 39.4 |
| 300 | Quartic | 51.5 | 53.1 |
So these quasi-harmonic values hang on the fit's order, which no bar covers. The higher orders also follow the noise more, so they
  don't replace the parabola's.